# Powder patterns and thermal motion: CeCr2AgO8, polymorph S1

DFT here is VASP in r²SCAN+rVV10.

The nominal charges in CeCr2AgO8 are Ce +3, Cr +6, Ag +1 and O -2.

The phonons here are calculated in the learned interatomic potential that was used for the structure search.

A powder pattern is how a laboratory would recognise the phase. The lines' places follow from the cell by Bragg's law, λ = 2d sin θ, and their strengths from the structure factor F = Σ f·exp(−2π² g·U·g)·exp(2πi g·r), summed over the atoms. Here g is the reciprocal vector of length 1/d, r an atom's place, U its tensor of mean square displacements, and f its scattering strength. For X-rays f starts at the atomic number and falls with sin θ/λ, and for neutrons it's a fixed length, which doesn't grow with the atomic number. Both come from standard tables for neutral, natural atoms. The wavelength is set to λ = 1.5406 Å (copper Kα₁) throughout.

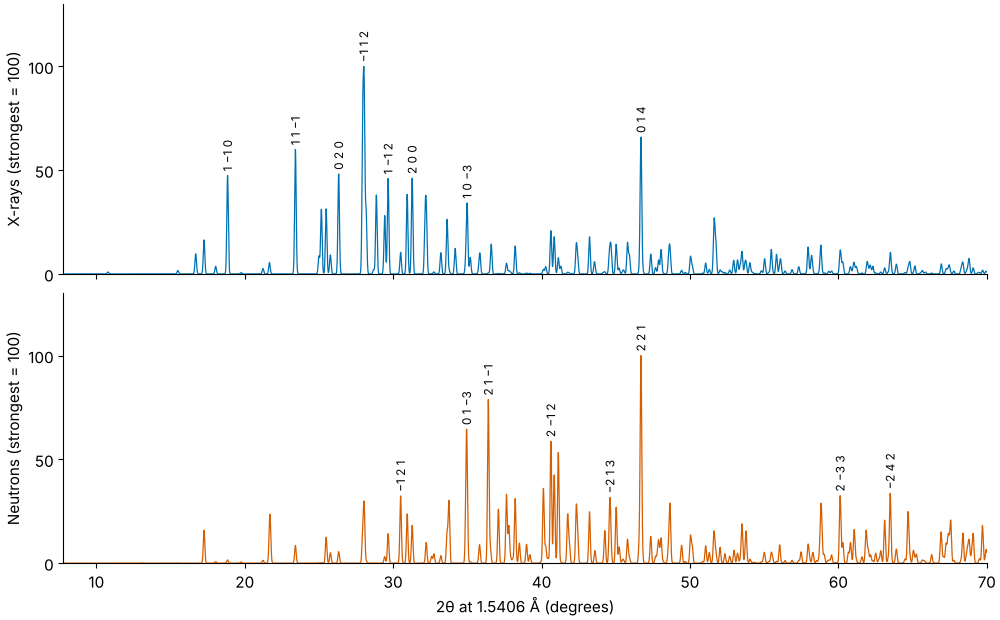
The calculated powder pattern of S1, for X-rays (top) and neutrons (bottom). Lines are given a full width of 0.12°, and some strong peaks are labelled, in the conventional cell of S1, by the reflection that adds the most at their top.

## Polymorph S1

DFT's static cell, in P-1, has a = 5.764, b = 6.790 and c = 8.201 Å, with α = 91.7°, β = 95.0° and γ = 97.9°. The thermal strain comes from the learned potential's phonons in twelve strained cells. To first order it is the elastic compliance times Σ E·γ/V, where E is a mode's energy with its zero-point part, γ its Grüneisen tensor and V the volume. At 300 K that gives 0.58%, 0.66% and 0.44% along a, b and c. The cell then has a = 5.797, b = 6.835 and c = 8.237 Å, with α = 91.2°, β = 95.3° and γ = 98.0°, which is 1.7% larger in volume. The fractional coordinates are left as DFT's.

### Thermal motion

An atom of mass m has U = Σ E·e·e*/(m·ω²), averaged over the mesh's wave vectors and summed over the branches, where E is a mode's energy with its zero-point part and e the atom's part of its eigenvector. These come from the learned potential's harmonic phonons, on a mesh of 10×8×8. A finite mesh misses a little of the longest waves' motion. At 300 K the distinct sites have the following, in Å², with B = 8π²U for the mean.

| Element and Wyckoff letter | x | y | z | Least U | Middle | Greatest | Mean U | B |
| --- | --- | --- | --- | --- | --- | --- | --- | --- |
| O i | 0.0406 | 0.8035 | 0.9025 | 0.0079 | 0.0148 | 0.0184 | 0.0137 | 1.08 |
| O i | 0.1839 | 0.9578 | 0.3216 | 0.0076 | 0.0141 | 0.0212 | 0.0143 | 1.13 |
| O i | 0.5200 | 0.8053 | 0.9530 | 0.0089 | 0.0125 | 0.0147 | 0.0120 | 0.95 |
| O i | 0.7736 | 0.4392 | 0.8812 | 0.0079 | 0.0166 | 0.0192 | 0.0146 | 1.15 |
| O i | 0.2757 | 0.5062 | 0.7951 | 0.0094 | 0.0143 | 0.0172 | 0.0136 | 1.08 |
| O i | 0.3946 | 0.6447 | 0.4463 | 0.0072 | 0.0120 | 0.0151 | 0.0114 | 0.90 |
| O i | 0.3344 | 0.9343 | 0.6417 | 0.0089 | 0.0149 | 0.0196 | 0.0145 | 1.14 |
| O i | 0.0482 | 0.2983 | 0.4877 | 0.0084 | 0.0154 | 0.0213 | 0.0150 | 1.19 |
| Cr i | 0.2115 | 0.8106 | 0.4764 | 0.0062 | 0.0076 | 0.0088 | 0.0075 | 0.59 |
| Cr i | 0.2554 | 0.6692 | 0.9447 | 0.0065 | 0.0080 | 0.0092 | 0.0079 | 0.62 |
| Ag i | 0.1879 | 0.1534 | 0.8323 | 0.0100 | 0.0173 | 0.0371 | 0.0215 | 1.69 |
| Ce i | 0.6591 | 0.6889 | 0.7042 | 0.0072 | 0.0075 | 0.0091 | 0.0079 | 0.63 |

| T (K) | Mean U of O | Mean U of Cr | Mean U of Ag | Mean U of Ce |
| --- | --- | --- | --- | --- |
| 0 | 0.0042 | 0.0016 | 0.0026 | 0.0013 |
| 100 | 0.0061 | 0.0030 | 0.0075 | 0.0029 |
| 200 | 0.0097 | 0.0053 | 0.0144 | 0.0054 |
| 300 | 0.0136 | 0.0077 | 0.0215 | 0.0079 |
| 400 | 0.0178 | 0.0101 | 0.0285 | 0.0105 |
| 600 | 0.0261 | 0.0150 | 0.0427 | 0.0157 |
| 900 | 0.0389 | 0.0224 | 0.0641 | 0.0236 |

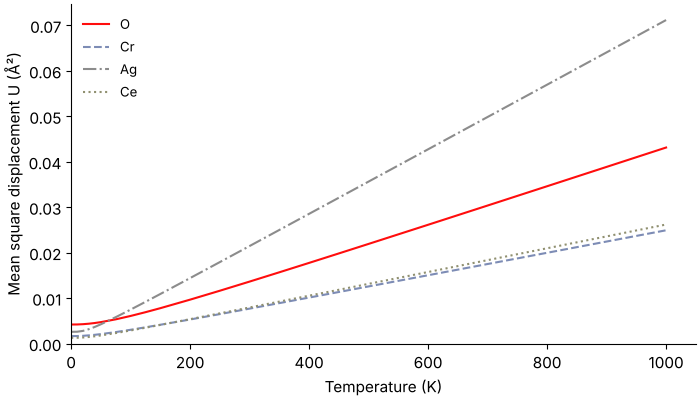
The harmonic mean square displacement along one direction in S1, averaged over directions and over each element's atoms. What remains at 0 K is zero-point motion.

### The strongest X-ray line, worked through

For −1 1 2, d = 3.1791 Å, so 2θ = 28.05° and sin θ/λ = 0.1573 per Å. Each element's sum is over its atoms in the calculated cell of 24, and holds their phases and thermal factors.

| Element | f (electrons) | Sum, real part | Imaginary part |
| --- | --- | --- | --- |
| O | 6.35 | −0.645 | 0.000 |
| Cr | 19.76 | −2.509 | 0.000 |
| Ag | 40.73 | −1.293 | 0.000 |
| Ce | 49.08 | −1.822 | 0.000 |

Adding f times each sum gives |F| = 195.7 electrons. The line's strength is |F|² times the number of equivalent reflections, 2, times the Lorentz and polarisation factor (1 + cos²2θ)/(sin²θ·cos θ) = 31.2. Neutrons have the same form without the factor 1 + cos²2θ.

### Lines

From 2θ = 3.1° to 70°, 238 distinct reflections reach 1% of the strongest for X-rays or for neutrons. These are the 150 strongest. Reflections that overlap are listed apart.

| h k l | d (Å) | 2θ (°) | Equivalents | X-ray F (electrons) | X-ray strength (strongest = 100) | Neutron F (fm) | Neutron strength (strongest = 100) |
| --- | --- | --- | --- | --- | --- | --- | --- |
| 0 1 −1 | 5.3058 | 16.70 | 2 | 39.2 | 11.8 | 0.2 | 0.0 |
| 0 1 1 | 5.1338 | 17.26 | 2 | 52.6 | 19.9 | 14.1 | 20.2 |
| 1 −1 0 | 4.7057 | 18.84 | 2 | 98.1 | 57.6 | 4.8 | 2.0 |
| 0 0 2 | 4.0990 | 21.66 | 2 | 38.2 | 6.6 | 13.8 | 12.3 |
| 1 1 0 | 4.0896 | 21.71 | 2 | 6.4 | 0.2 | 18.1 | 21.3 |
| 1 1 −1 | 3.7963 | 23.41 | 2 | 138.1 | 72.9 | 13.9 | 10.8 |
| 0 1 −2 | 3.5590 | 25.00 | 2 | 55.6 | 10.3 | 1.9 | 0.2 |
| 1 1 1 | 3.5365 | 25.16 | 2 | 107.3 | 37.8 | 2.2 | 0.2 |
| 1 0 −2 | 3.4924 | 25.48 | 2 | 109.1 | 38.1 | 18.3 | 15.8 |
| 0 1 2 | 3.4546 | 25.77 | 2 | 59.6 | 11.1 | 11.8 | 6.4 |
| 0 2 0 | 3.3824 | 26.33 | 2 | 140.0 | 58.5 | 12.6 | 7.1 |
| 1 0 2 | 3.1897 | 27.95 | 2 | 177.8 | 83.2 | 21.8 | 18.9 |
| −1 1 2 | 3.1791 | 28.05 | 2 | 195.7 | 100.0 | 29.3 | 34.0 |
| 0 2 −1 | 3.1643 | 28.18 | 2 | 116.0 | 34.8 | 5.5 | 1.2 |
| 0 2 1 | 3.0903 | 28.87 | 2 | 137.3 | 46.3 | 1.4 | 0.1 |
| 1 1 −2 | 3.0325 | 29.43 | 2 | 120.3 | 34.1 | 10.5 | 4.0 |
| 1 −1 2 | 3.0096 | 29.66 | 2 | 155.2 | 55.8 | 22.5 | 18.1 |
| −1 2 1 | 2.9282 | 30.50 | 2 | 76.3 | 12.7 | 35.0 | 41.2 |
| 1 −2 1 | 2.8875 | 30.94 | 2 | 148.3 | 46.5 | 30.3 | 30.2 |
| 2 0 0 | 2.8572 | 31.28 | 2 | 164.7 | 56.0 | 26.8 | 23.1 |
| 2 0 −1 | 2.7818 | 32.15 | 2 | 122.8 | 29.4 | 1.5 | 0.1 |
| 1 1 2 | 2.7748 | 32.23 | 2 | 126.3 | 30.9 | 16.6 | 8.4 |
| 0 0 3 | 2.7327 | 32.75 | 2 | 25.2 | 1.2 | 13.9 | 5.7 |
| −2 1 1 | 2.6953 | 33.21 | 2 | 82.7 | 12.4 | 12.7 | 4.6 |
| 1 2 −1 | 2.6626 | 33.63 | 2 | 134.3 | 31.9 | 25.4 | 18.2 |
| 0 2 −2 | 2.6529 | 33.76 | 2 | 36.7 | 2.4 | 36.7 | 37.7 |
| 2 0 1 | 2.6214 | 34.18 | 2 | 93.7 | 15.0 | 0.5 | 0.0 |
| 2 −1 1 | 2.5689 | 34.90 | 2 | 67.1 | 7.3 | 18.5 | 9.0 |
| 0 2 2 | 2.5669 | 34.93 | 2 | 20.9 | 0.7 | 37.6 | 37.1 |
| 0 1 −3 | 2.5638 | 34.97 | 2 | 74.5 | 9.0 | 38.8 | 39.3 |
| 1 0 −3 | 2.5623 | 34.99 | 2 | 138.3 | 31.0 | 19.3 | 9.7 |
| 1 2 1 | 2.5479 | 35.19 | 2 | 77.6 | 9.6 | 5.4 | 0.8 |
| 0 1 3 | 2.5047 | 35.82 | 2 | 17.4 | 0.5 | 20.2 | 10.2 |
| −1 2 2 | 2.5031 | 35.85 | 2 | 84.1 | 10.9 | 5.5 | 0.8 |
| 2 1 −1 | 2.4656 | 36.41 | 2 | 20.0 | 0.6 | 64.2 | 100.0 |
| 2 0 −2 | 2.4566 | 36.55 | 2 | 23.9 | 0.8 | 19.1 | 8.8 |
| 1 −2 2 | 2.4527 | 36.61 | 2 | 107.7 | 17.0 | 1.8 | 0.1 |
| −1 1 3 | 2.4220 | 37.09 | 2 | 13.9 | 0.3 | 37.5 | 33.1 |
| −2 1 2 | 2.3881 | 37.64 | 2 | 67.5 | 6.3 | 42.8 | 42.0 |
| 1 0 3 | 2.3785 | 37.79 | 2 | 37.1 | 1.9 | 31.5 | 22.5 |
| 2 −2 0 | 2.3529 | 38.22 | 2 | 110.8 | 16.4 | 42.2 | 39.5 |
| 2 1 1 | 2.3362 | 38.50 | 2 | 23.3 | 0.7 | 23.6 | 12.3 |
| 1 −1 3 | 2.3084 | 38.99 | 2 | 20.5 | 0.5 | 23.2 | 11.5 |
| −2 2 1 | 2.2954 | 39.22 | 2 | 17.1 | 0.4 | 15.6 | 5.2 |
| 2 0 2 | 2.2456 | 40.12 | 2 | 47.5 | 2.7 | 47.4 | 45.8 |
| 2 1 −2 | 2.2373 | 40.28 | 2 | 60.1 | 4.3 | 22.5 | 10.2 |
| 2 −1 2 | 2.2189 | 40.63 | 2 | 147.3 | 25.3 | 61.3 | 74.8 |
| 1 2 2 | 2.2077 | 40.84 | 2 | 95.8 | 10.6 | 38.2 | 28.8 |
| 1 −3 0 | 2.2068 | 40.86 | 2 | 100.2 | 11.6 | 36.4 | 26.1 |
| 0 3 −1 | 2.1931 | 41.13 | 2 | 91.4 | 9.5 | 59.0 | 67.8 |
| 0 2 −3 | 2.1614 | 41.76 | 2 | 30.2 | 1.0 | 39.3 | 29.3 |
| 0 3 1 | 2.1557 | 41.87 | 2 | 21.5 | 0.5 | 24.5 | 11.4 |
| −1 3 1 | 2.1331 | 42.34 | 2 | 123.0 | 16.1 | 42.2 | 32.9 |
| 1 −3 1 | 2.1288 | 42.43 | 2 | 90.8 | 8.7 | 27.3 | 13.8 |
| 0 2 3 | 2.0916 | 43.22 | 2 | 33.8 | 1.2 | 17.0 | 5.2 |
| −2 2 2 | 2.0911 | 43.23 | 2 | 142.5 | 20.6 | 38.5 | 26.4 |
| 2 0 −3 | 2.0763 | 43.55 | 2 | 71.7 | 5.1 | 1.8 | 0.1 |
| −1 2 3 | 2.0746 | 43.59 | 2 | 50.6 | 2.5 | 20.8 | 7.6 |
| 2 2 0 | 2.0448 | 44.26 | 2 | 36.0 | 1.3 | 34.1 | 19.9 |
| 1 −2 3 | 2.0316 | 44.56 | 2 | 94.7 | 8.5 | 25.5 | 11.0 |
| −2 1 3 | 2.0294 | 44.61 | 2 | 81.9 | 6.3 | 42.6 | 30.6 |
| 2 2 −1 | 2.0266 | 44.68 | 2 | 121.1 | 13.8 | 19.5 | 6.4 |
| 1 2 −3 | 2.0117 | 45.03 | 2 | 137.2 | 17.4 | 45.4 | 34.3 |
| 1 3 0 | 2.0030 | 45.23 | 2 | 45.4 | 1.9 | 21.3 | 7.5 |
| 0 1 −4 | 1.9800 | 45.79 | 2 | 142.2 | 18.0 | 30.0 | 14.5 |
| 1 3 −1 | 1.9748 | 45.92 | 2 | 109.5 | 10.6 | 14.1 | 3.2 |
| 0 3 2 | 1.9483 | 46.58 | 2 | 11.6 | 0.1 | 25.5 | 10.2 |
| −1 3 2 | 1.9463 | 46.63 | 2 | 85.8 | 6.3 | 12.2 | 2.3 |
| 2 2 1 | 1.9440 | 46.69 | 2 | 183.8 | 28.8 | 61.8 | 59.7 |
| 0 1 4 | 1.9434 | 46.70 | 2 | 205.5 | 36.0 | 59.2 | 54.8 |
| 2 1 −3 | 1.9433 | 46.71 | 2 | 123.3 | 13.0 | 27.2 | 11.6 |
| −1 1 4 | 1.9182 | 47.35 | 2 | 30.0 | 0.7 | 23.2 | 8.2 |
| 1 3 1 | 1.9180 | 47.36 | 2 | 114.8 | 10.9 | 23.2 | 8.2 |
| 1 1 −4 | 1.9010 | 47.81 | 2 | 2.5 | 0.0 | 17.6 | 4.7 |
| 2 2 −2 | 1.8982 | 47.88 | 2 | 100.5 | 8.1 | 27.7 | 11.5 |
| −3 1 1 | 1.8919 | 48.05 | 2 | 133.6 | 14.2 | 31.8 | 15.0 |
| 1 0 4 | 1.8732 | 48.56 | 2 | 98.6 | 7.6 | 19.8 | 5.8 |
| −2 3 1 | 1.8711 | 48.62 | 2 | 94.5 | 6.9 | 27.4 | 10.9 |
| 1 2 3 | 1.8697 | 48.66 | 2 | 107.6 | 9.0 | 42.7 | 26.6 |
| 2 −3 1 | 1.8422 | 49.43 | 2 | 1.9 | 0.0 | 24.4 | 8.4 |
| 3 −1 1 | 1.8215 | 50.04 | 2 | 117.4 | 10.0 | 34.4 | 16.4 |
| 3 0 1 | 1.8175 | 50.15 | 2 | 79.6 | 4.6 | 27.0 | 10.1 |
| −3 1 2 | 1.7874 | 51.06 | 2 | 95.6 | 6.4 | 28.1 | 10.6 |
| 0 2 −4 | 1.7795 | 51.30 | 2 | 62.2 | 2.7 | 22.1 | 6.5 |
| 3 1 0 | 1.7694 | 51.61 | 2 | 112.3 | 8.6 | 27.9 | 10.3 |
| 0 3 −3 | 1.7686 | 51.64 | 2 | 164.8 | 18.4 | 16.2 | 3.5 |
| 3 1 −1 | 1.7654 | 51.74 | 2 | 119.1 | 9.6 | 18.6 | 4.5 |
| 2 1 3 | 1.7651 | 51.75 | 2 | 106.8 | 7.7 | 13.5 | 2.4 |
| −3 2 1 | 1.7563 | 52.03 | 2 | 55.3 | 2.0 | 27.2 | 9.6 |
| 2 0 −4 | 1.7462 | 52.35 | 2 | 38.4 | 1.0 | 21.2 | 5.8 |
| −1 2 4 | 1.7281 | 52.94 | 2 | 107.4 | 7.4 | 2.4 | 0.1 |
| 0 2 4 | 1.7273 | 52.97 | 2 | 33.8 | 0.7 | 24.9 | 7.9 |
| −1 3 3 | 1.7202 | 53.20 | 2 | 114.0 | 8.2 | 22.1 | 6.1 |
| −2 1 4 | 1.7149 | 53.38 | 2 | 86.1 | 4.7 | 10.7 | 1.4 |
| 0 3 3 | 1.7113 | 53.50 | 2 | 139.4 | 12.2 | 43.1 | 23.1 |
| 2 −3 2 | 1.7054 | 53.70 | 2 | 88.3 | 4.8 | 13.5 | 2.3 |
| 1 2 −4 | 1.7031 | 53.78 | 2 | 95.4 | 5.6 | 39.3 | 19.0 |
| 3 1 1 | 1.6958 | 54.03 | 2 | 99.8 | 6.1 | 10.1 | 1.3 |
| 1 −4 1 | 1.6550 | 55.48 | 2 | 156.6 | 14.1 | 22.9 | 6.2 |
| 0 4 1 | 1.6454 | 55.83 | 2 | 142.1 | 11.5 | 9.8 | 1.1 |
| 0 0 5 | 1.6396 | 56.04 | 2 | 85.7 | 4.1 | 31.1 | 11.2 |
| 3 0 −3 | 1.6377 | 56.11 | 2 | 110.8 | 6.9 | 2.2 | 0.1 |
| 2 3 1 | 1.6018 | 57.49 | 2 | 17.1 | 0.2 | 24.9 | 6.9 |
| 2 −1 4 | 1.5900 | 57.95 | 2 | 160.9 | 13.5 | 15.2 | 2.5 |
| −2 3 3 | 1.5899 | 57.96 | 2 | 47.4 | 1.2 | 27.8 | 8.5 |
| 3 −2 2 | 1.5846 | 58.17 | 2 | 124.1 | 8.0 | 0.3 | 0.0 |
| 2 3 −2 | 1.5831 | 58.23 | 2 | 97.2 | 4.9 | 9.2 | 0.9 |
| 1 3 3 | 1.5689 | 58.81 | 2 | 131.9 | 8.8 | 41.4 | 18.3 |
| 3 −3 0 | 1.5686 | 58.82 | 2 | 120.2 | 7.3 | 27.1 | 7.9 |
| 3 2 −1 | 1.5672 | 58.88 | 2 | 46.2 | 1.1 | 39.1 | 16.4 |
| 1 4 −1 | 1.5514 | 59.54 | 2 | 59.2 | 1.7 | 21.9 | 5.0 |
| 2 −3 3 | 1.5380 | 60.11 | 2 | 150.3 | 10.9 | 52.9 | 29.0 |
| 1 0 5 | 1.5376 | 60.13 | 2 | 17.5 | 0.1 | 33.3 | 11.5 |
| −3 2 3 | 1.5364 | 60.18 | 2 | 112.4 | 6.1 | 17.0 | 3.0 |
| −2 4 1 | 1.5336 | 60.30 | 2 | 116.9 | 6.5 | 34.5 | 12.3 |
| 3 −3 1 | 1.5251 | 60.67 | 2 | 6.9 | 0.0 | 25.3 | 6.5 |
| 2 −4 1 | 1.5218 | 60.82 | 2 | 76.4 | 2.7 | 34.5 | 12.1 |
| 2 2 −4 | 1.5163 | 61.06 | 2 | 85.9 | 3.4 | 43.9 | 19.6 |
| 1 −3 4 | 1.4987 | 61.86 | 2 | 26.4 | 0.3 | 42.3 | 17.7 |
| 2 3 2 | 1.4971 | 61.93 | 2 | 56.2 | 1.4 | 23.4 | 5.4 |
| 3 0 3 | 1.4970 | 61.93 | 2 | 107.7 | 5.2 | 7.3 | 0.5 |
| 0 2 −5 | 1.4952 | 62.02 | 2 | 68.9 | 2.1 | 26.2 | 6.8 |
| 0 3 4 | 1.4919 | 62.17 | 2 | 67.4 | 2.0 | 22.2 | 4.9 |
| 2 0 −5 | 1.4846 | 62.51 | 2 | 38.0 | 0.6 | 25.1 | 6.2 |
| 1 1 5 | 1.4773 | 62.86 | 2 | 50.8 | 1.1 | 27.9 | 7.6 |
| 2 3 −3 | 1.4718 | 63.12 | 2 | 90.9 | 3.6 | 52.3 | 26.4 |
| −2 4 2 | 1.4641 | 63.49 | 2 | 135.4 | 7.8 | 64.1 | 39.4 |
| −2 1 5 | 1.4633 | 63.53 | 2 | 113.7 | 5.5 | 13.5 | 1.7 |
| 1 2 −5 | 1.4553 | 63.92 | 2 | 106.4 | 4.8 | 26.4 | 6.6 |
| −4 1 1 | 1.4399 | 64.69 | 2 | 60.3 | 1.5 | 48.6 | 22.0 |
| 1 −4 3 | 1.4395 | 64.71 | 2 | 55.0 | 1.2 | 22.3 | 4.6 |
| −1 4 3 | 1.4327 | 65.05 | 2 | 17.5 | 0.1 | 28.4 | 7.5 |
| 4 0 0 | 1.4286 | 65.26 | 2 | 5.7 | 0.0 | 24.1 | 5.3 |
| 3 1 −4 | 1.4090 | 66.28 | 2 | 36.2 | 0.5 | 24.1 | 5.2 |
| −4 1 2 | 1.3977 | 66.89 | 2 | 9.7 | 0.0 | 32.4 | 9.3 |
| 4 −1 1 | 1.3968 | 66.94 | 2 | 124.1 | 5.9 | 36.7 | 11.9 |
| 1 4 −3 | 1.3912 | 67.24 | 2 | 21.5 | 0.2 | 31.2 | 8.6 |
| 4 −2 0 | 1.3883 | 67.40 | 2 | 69.0 | 1.8 | 37.0 | 12.0 |
| −4 2 1 | 1.3870 | 67.48 | 2 | 109.7 | 4.5 | 31.4 | 8.6 |
| 4 0 1 | 1.3852 | 67.57 | 2 | 29.0 | 0.3 | 53.1 | 24.7 |
| 2 3 3 | 1.3706 | 68.39 | 2 | 127.6 | 5.9 | 45.9 | 18.2 |
| 2 −1 5 | 1.3654 | 68.69 | 2 | 18.6 | 0.1 | 23.4 | 4.7 |
| −2 4 3 | 1.3639 | 68.77 | 2 | 28.5 | 0.3 | 24.6 | 5.2 |
| 3 3 0 | 1.3632 | 68.81 | 2 | 137.2 | 6.8 | 25.7 | 5.7 |
| 1 −5 0 | 1.3604 | 68.98 | 2 | 9.8 | 0.0 | 23.7 | 4.8 |
| 1 0 −6 | 1.3585 | 69.08 | 2 | 98.3 | 3.4 | 43.9 | 16.4 |
| 0 1 −6 | 1.3481 | 69.70 | 2 | 20.6 | 0.1 | 37.1 | 11.6 |
| 0 3 −5 | 1.3478 | 69.71 | 2 | 71.1 | 1.8 | 25.4 | 5.4 |
| −4 2 2 | 1.3477 | 69.72 | 2 | 30.3 | 0.3 | 28.4 | 6.8 |
| 2 3 −4 | 1.3435 | 69.97 | 2 | 58.6 | 1.2 | 29.0 | 7.0 |

## Limits

As a test, six supercells were drawn from the harmonic phonons' own distribution of displacements, with zero-point motion. This is the rms force that the harmonic constants miss in them, as a share of the whole, at the first of 100, 300 and 600 K where it passes 40%. The test's supercell is smaller than the phonons', and has harmonic constants of its own. A large share need not shift an element's mean frequency much.

| T (K) | All atoms of S1 | O | Cr | Ag | Ce |
| --- | --- | --- | --- | --- | --- |
| 300 | 23% | 24% | 20% | 46% | 31% |

Texture, absorption, anomalous scattering and diffuse scattering are left out. The neutron pattern is the nuclei's alone, with no magnetic lines. For Ag in S1 46% of the rms force isn't harmonic at 300 K, so that element's motion is rough from there. No separate long-range electric term is added to the phonons, so the splitting of longitudinal from transverse optical modes is missing at Γ and rough near it.


DFT did not finish relaxing S1, so its peaks' angles, and their shifts in the learned potential's cell, are for a cell that isn't
  at DFT's minimum.